# Fermi surface and conduction: VXe2Se3N, polymorph S1

The bands are VASP's, in r²SCAN, with a Hubbard U where the polymorph has one.

The nominal charges in VXe2Se3N are V +5, Xe +2, Se -2 and N -3.

## Fermi surface and conduction of VXe2Se3N (S1)

The values are those of state S1, which stands for the polymorph.

The cell, in Å, is the one relaxed in r²SCAN+rVV10, with 56 atoms. Tensors are in its Cartesian frame.

```
    6.9084    -0.0212    -0.0141
   -2.1009    11.1512     0.0410
   -2.5174    -3.9641    23.5128
```

The density was found in r²SCAN+U, in VASP, with plane waves to 500 eV on a 5×3×2 mesh. 8 atoms start with a moment (opposed, as in the lowest of the calculated orders that fit this cell), and on the density's mesh the cell ends with 5.34 μB, with spin ↓ as the majority. The moments are kept fully ordered at every temperature. U − J is 1.5 eV on V, as fixed by matching HSE06's moment in this compound. The levels were then calculated on a 10×6×4 mesh, at 124 distinct points, and BoltzTraP2's Fourier series carried them to a 75×45×21 one. All that took 15377 s on 60 CPUs (AMD EPYC). These are the levels of the 8 bands that come nearest to the Fermi level, in eV from VASP's value of it, at the 120 points where one is nearest.

| k | Band 204↑ | Band 205↑ | Band 206↑ | Band 208↓ | Band 209↓ | Band 210↓ | Band 211↓ | Band 212↓ |
| --- | --- | --- | --- | --- | --- | --- | --- | --- |
| (0.1, 0.333, 0) | −0.425 | 0.000 | 0.281 | −0.501 | −0.341 | −0.134 | 0.084 | 0.143 |
| (0.1, 0.333, 0.25) | −0.425 | 0.000 | 0.281 | −0.501 | −0.341 | −0.134 | 0.084 | 0.143 |
| (−0.1, −0.333, 0.25) | −0.425 | 0.000 | 0.281 | −0.501 | −0.341 | −0.134 | 0.084 | 0.143 |
| (0.1, 0.333, 0.5) | −0.425 | 0.000 | 0.281 | −0.501 | −0.341 | −0.134 | 0.084 | 0.143 |
| (0.3, 0.167, 0) | −0.518 | −0.393 | −0.172 | −0.446 | −0.421 | −0.296 | 0.001 | 0.037 |
| (0.4, 0.333, 0) | −0.573 | −0.416 | −0.270 | −0.453 | −0.384 | −0.305 | −0.001 | 0.047 |
| (0.3, 0.167, 0.25) | −0.518 | −0.393 | −0.172 | −0.446 | −0.421 | −0.296 | 0.001 | 0.037 |
| (0.4, 0.333, 0.25) | −0.573 | −0.416 | −0.270 | −0.453 | −0.384 | −0.305 | −0.001 | 0.047 |
| (−0.4, −0.333, 0.25) | −0.573 | −0.416 | −0.270 | −0.453 | −0.384 | −0.305 | −0.001 | 0.047 |
| (−0.3, −0.167, 0.25) | −0.518 | −0.393 | −0.172 | −0.446 | −0.421 | −0.296 | 0.001 | 0.037 |
| (0.3, 0.167, 0.5) | −0.518 | −0.393 | −0.172 | −0.446 | −0.421 | −0.296 | 0.001 | 0.037 |
| (0.4, 0.333, 0.5) | −0.573 | −0.416 | −0.270 | −0.453 | −0.384 | −0.305 | −0.001 | 0.047 |
| (0.1, 0, 0) | −0.395 | −0.085 | 0.358 | −0.521 | −0.354 | −0.181 | −0.002 | 0.116 |
| (0.1, 0, 0.25) | −0.395 | −0.085 | 0.358 | −0.521 | −0.354 | −0.181 | −0.002 | 0.116 |
| (−0.1, 0, 0.25) | −0.395 | −0.085 | 0.358 | −0.521 | −0.354 | −0.181 | −0.002 | 0.116 |
| (0.1, 0, 0.5) | −0.395 | −0.085 | 0.358 | −0.521 | −0.354 | −0.181 | −0.002 | 0.116 |
| (0.2, 0.5, 0) | −0.555 | −0.125 | −0.005 | −0.467 | −0.390 | −0.145 | 0.017 | 0.114 |
| (0.2, 0.5, 0.25) | −0.555 | −0.125 | −0.005 | −0.467 | −0.390 | −0.145 | 0.017 | 0.114 |
| (−0.2, 0.5, 0.25) | −0.555 | −0.125 | −0.005 | −0.467 | −0.390 | −0.145 | 0.017 | 0.114 |
| (0.2, 0.5, 0.5) | −0.555 | −0.125 | −0.005 | −0.467 | −0.390 | −0.145 | 0.017 | 0.114 |
| (0.4, 0.167, 0) | −0.520 | −0.471 | −0.278 | −0.451 | −0.388 | −0.361 | −0.006 | 0.037 |
| (0.4, 0.167, 0.25) | −0.520 | −0.471 | −0.278 | −0.451 | −0.388 | −0.361 | −0.006 | 0.037 |
| (−0.4, −0.167, 0.25) | −0.520 | −0.471 | −0.278 | −0.451 | −0.388 | −0.361 | −0.006 | 0.037 |
| (0.4, 0.167, 0.5) | −0.520 | −0.471 | −0.278 | −0.451 | −0.388 | −0.361 | −0.006 | 0.037 |
| (0, 0, 0) | −0.330 | 0.035 | 0.477 | −0.509 | −0.309 | −0.184 | 0.007 | 0.153 |
| (0, 0, 0.25) | −0.330 | 0.035 | 0.477 | −0.509 | −0.309 | −0.184 | 0.007 | 0.153 |
| (0, 0, 0.5) | −0.330 | 0.035 | 0.477 | −0.509 | −0.309 | −0.184 | 0.007 | 0.153 |
| (0.3, 0.5, 0) | −0.604 | −0.298 | −0.182 | −0.451 | −0.404 | −0.235 | 0.008 | 0.060 |
| (0.3, 0.5, 0.25) | −0.604 | −0.298 | −0.182 | −0.451 | −0.404 | −0.235 | 0.008 | 0.060 |
| (−0.3, 0.5, 0.25) | −0.604 | −0.298 | −0.182 | −0.451 | −0.404 | −0.235 | 0.008 | 0.060 |
| (0.3, 0.5, 0.5) | −0.604 | −0.298 | −0.182 | −0.451 | −0.404 | −0.235 | 0.008 | 0.060 |
| (0.4, 0.5, 0) | −0.601 | −0.432 | −0.264 | −0.436 | −0.402 | −0.297 | −0.009 | 0.043 |
| (0.4, 0.5, 0.25) | −0.601 | −0.432 | −0.264 | −0.436 | −0.402 | −0.297 | −0.009 | 0.043 |
| (−0.4, 0.5, 0.25) | −0.601 | −0.432 | −0.264 | −0.436 | −0.402 | −0.297 | −0.009 | 0.043 |
| (0.4, 0.5, 0.5) | −0.601 | −0.432 | −0.264 | −0.436 | −0.402 | −0.297 | −0.009 | 0.043 |
| (0.2, 0.167, 0) | −0.529 | −0.275 | 0.072 | −0.499 | −0.417 | −0.196 | 0.012 | 0.055 |
| (0.3, 0.333, 0) | −0.563 | −0.298 | −0.187 | −0.440 | −0.384 | −0.255 | 0.012 | 0.065 |
| (−0.2, 0.333, 0) | −0.575 | −0.202 | 0.036 | −0.494 | −0.433 | −0.160 | 0.012 | 0.051 |
| (−0.1, 0.333, 0) | −0.431 | 0.012 | 0.274 | −0.514 | −0.355 | −0.136 | 0.084 | 0.116 |
| (0.2, 0.167, 0.25) | −0.529 | −0.275 | 0.072 | −0.499 | −0.417 | −0.196 | 0.012 | 0.055 |
| (0.3, 0.333, 0.25) | −0.563 | −0.298 | −0.187 | −0.440 | −0.384 | −0.255 | 0.012 | 0.065 |
| (−0.2, 0.333, 0.25) | −0.575 | −0.202 | 0.036 | −0.494 | −0.433 | −0.160 | 0.012 | 0.051 |
| (−0.1, 0.333, 0.25) | −0.431 | 0.012 | 0.274 | −0.513 | −0.355 | −0.136 | 0.084 | 0.116 |
| (0.1, −0.333, 0.25) | −0.431 | 0.012 | 0.274 | −0.513 | −0.355 | −0.136 | 0.084 | 0.116 |
| (0.2, −0.333, 0.25) | −0.575 | −0.202 | 0.036 | −0.494 | −0.433 | −0.160 | 0.012 | 0.051 |
| (−0.3, −0.333, 0.25) | −0.563 | −0.298 | −0.187 | −0.440 | −0.384 | −0.255 | 0.012 | 0.065 |
| (−0.2, −0.167, 0.25) | −0.529 | −0.275 | 0.072 | −0.499 | −0.417 | −0.196 | 0.012 | 0.055 |
| (0.2, 0.167, 0.5) | −0.529 | −0.275 | 0.072 | −0.499 | −0.417 | −0.196 | 0.012 | 0.055 |
| (0.3, 0.333, 0.5) | −0.563 | −0.298 | −0.187 | −0.440 | −0.384 | −0.255 | 0.012 | 0.065 |
| (−0.2, 0.333, 0.5) | −0.575 | −0.202 | 0.036 | −0.494 | −0.433 | −0.160 | 0.012 | 0.051 |
| (−0.1, 0.333, 0.5) | −0.431 | 0.012 | 0.274 | −0.513 | −0.355 | −0.136 | 0.084 | 0.116 |
| (−0.1, 0.167, 0) | −0.409 | −0.055 | 0.334 | −0.519 | −0.359 | −0.164 | 0.015 | 0.112 |
| (−0.1, 0.167, 0.25) | −0.409 | −0.055 | 0.334 | −0.519 | −0.359 | −0.164 | 0.015 | 0.112 |
| (0.1, −0.167, 0.25) | −0.409 | −0.055 | 0.334 | −0.519 | −0.359 | −0.164 | 0.015 | 0.112 |
| (−0.1, 0.167, 0.5) | −0.409 | −0.055 | 0.334 | −0.519 | −0.359 | −0.164 | 0.015 | 0.112 |
| (0.5, 0, 0) | −0.605 | −0.517 | −0.307 | −0.460 | −0.416 | −0.379 | −0.016 | 0.027 |
| (0.5, 0.167, 0) | −0.548 | −0.537 | −0.296 | −0.466 | −0.422 | −0.363 | −0.016 | 0.032 |
| (0.5, 0, 0.25) | −0.605 | −0.517 | −0.307 | −0.460 | −0.416 | −0.379 | −0.016 | 0.027 |
| (0.5, 0.167, 0.25) | −0.548 | −0.537 | −0.296 | −0.466 | −0.422 | −0.363 | −0.016 | 0.032 |
| (0.5, −0.167, 0.25) | −0.548 | −0.537 | −0.296 | −0.466 | −0.422 | −0.363 | −0.016 | 0.032 |
| (0.5, 0, 0.5) | −0.605 | −0.517 | −0.307 | −0.460 | −0.416 | −0.379 | −0.016 | 0.027 |
| (0.5, 0.167, 0.5) | −0.548 | −0.537 | −0.296 | −0.466 | −0.422 | −0.363 | −0.016 | 0.032 |
| (0.5, 0.5, 0) | −0.596 | −0.501 | −0.287 | −0.423 | −0.393 | −0.322 | −0.017 | 0.040 |
| (0.5, 0.5, 0.25) | −0.596 | −0.501 | −0.287 | −0.423 | −0.393 | −0.322 | −0.017 | 0.040 |
| (0.5, 0.5, 0.5) | −0.596 | −0.501 | −0.287 | −0.423 | −0.393 | −0.322 | −0.017 | 0.040 |
| (0.2, 0, 0) | −0.537 | −0.336 | 0.090 | −0.553 | −0.456 | −0.206 | −0.018 | 0.042 |
| (0.3, 0, 0) | −0.573 | −0.505 | −0.162 | −0.515 | −0.475 | −0.295 | −0.023 | 0.018 |
| (0.4, 0, 0) | −0.579 | −0.533 | −0.281 | −0.463 | −0.433 | −0.371 | −0.018 | 0.022 |
| (0.2, 0, 0.25) | −0.537 | −0.336 | 0.090 | −0.553 | −0.456 | −0.206 | −0.018 | 0.042 |
| (0.3, 0, 0.25) | −0.573 | −0.505 | −0.162 | −0.515 | −0.475 | −0.295 | −0.023 | 0.018 |
| (0.4, 0, 0.25) | −0.579 | −0.533 | −0.281 | −0.463 | −0.433 | −0.371 | −0.018 | 0.022 |
| (−0.4, 0, 0.25) | −0.579 | −0.533 | −0.281 | −0.463 | −0.433 | −0.371 | −0.018 | 0.022 |
| (−0.3, 0, 0.25) | −0.573 | −0.505 | −0.162 | −0.515 | −0.475 | −0.295 | −0.023 | 0.018 |
| (−0.2, 0, 0.25) | −0.537 | −0.336 | 0.090 | −0.553 | −0.456 | −0.206 | −0.018 | 0.042 |
| (0.2, 0, 0.5) | −0.537 | −0.336 | 0.090 | −0.553 | −0.456 | −0.206 | −0.018 | 0.042 |
| (0.3, 0, 0.5) | −0.573 | −0.505 | −0.162 | −0.515 | −0.475 | −0.295 | −0.023 | 0.018 |
| (0.4, 0, 0.5) | −0.579 | −0.533 | −0.281 | −0.463 | −0.433 | −0.371 | −0.018 | 0.022 |
| (−0.3, 0.167, 0) | −0.615 | −0.483 | −0.160 | −0.548 | −0.485 | −0.278 | −0.043 | 0.019 |
| (0.5, 0.333, 0) | −0.576 | −0.505 | −0.288 | −0.452 | −0.397 | −0.332 | −0.019 | 0.038 |
| (−0.3, 0.167, 0.25) | −0.615 | −0.483 | −0.160 | −0.547 | −0.485 | −0.278 | −0.043 | 0.019 |
| (0.5, 0.333, 0.25) | −0.576 | −0.505 | −0.288 | −0.452 | −0.397 | −0.332 | −0.019 | 0.038 |
| (0.5, −0.333, 0.25) | −0.576 | −0.505 | −0.288 | −0.452 | −0.397 | −0.332 | −0.019 | 0.038 |
| (0.3, −0.167, 0.25) | −0.615 | −0.483 | −0.160 | −0.548 | −0.485 | −0.278 | −0.043 | 0.019 |
| (−0.3, 0.167, 0.5) | −0.615 | −0.483 | −0.160 | −0.548 | −0.485 | −0.278 | −0.043 | 0.019 |
| (0.5, 0.333, 0.5) | −0.576 | −0.505 | −0.288 | −0.452 | −0.397 | −0.332 | −0.019 | 0.038 |
| (0.2, 0.333, 0) | −0.532 | −0.175 | 0.029 | −0.458 | −0.383 | −0.165 | 0.021 | 0.104 |
| (0.2, 0.333, 0.25) | −0.532 | −0.175 | 0.029 | −0.458 | −0.383 | −0.165 | 0.021 | 0.104 |
| (−0.2, −0.333, 0.25) | −0.532 | −0.175 | 0.029 | −0.458 | −0.383 | −0.165 | 0.021 | 0.104 |
| (0.2, 0.333, 0.5) | −0.532 | −0.175 | 0.029 | −0.458 | −0.383 | −0.165 | 0.021 | 0.104 |
| (−0.3, 0.333, 0) | −0.605 | −0.376 | −0.169 | −0.494 | −0.447 | −0.255 | −0.023 | 0.028 |
| (−0.3, 0.333, 0.25) | −0.605 | −0.376 | −0.169 | −0.494 | −0.447 | −0.255 | −0.023 | 0.028 |
| (0.3, −0.333, 0.25) | −0.605 | −0.376 | −0.169 | −0.494 | −0.447 | −0.255 | −0.023 | 0.028 |
| (−0.3, 0.333, 0.5) | −0.605 | −0.376 | −0.169 | −0.494 | −0.447 | −0.255 | −0.023 | 0.028 |
| (−0.4, 0.167, 0) | −0.595 | −0.552 | −0.270 | −0.484 | −0.457 | −0.353 | −0.033 | 0.024 |
| (−0.2, 0.167, 0) | −0.569 | −0.295 | 0.075 | −0.535 | −0.464 | −0.188 | −0.024 | 0.038 |
| (−0.4, 0.167, 0.25) | −0.595 | −0.552 | −0.270 | −0.484 | −0.457 | −0.353 | −0.033 | 0.024 |
| (−0.2, 0.167, 0.25) | −0.569 | −0.295 | 0.075 | −0.535 | −0.464 | −0.188 | −0.024 | 0.038 |
| (0.2, −0.167, 0.25) | −0.569 | −0.295 | 0.075 | −0.535 | −0.464 | −0.188 | −0.024 | 0.038 |
| (0.4, −0.167, 0.25) | −0.595 | −0.552 | −0.270 | −0.484 | −0.457 | −0.353 | −0.033 | 0.024 |
| (−0.4, 0.167, 0.5) | −0.595 | −0.552 | −0.270 | −0.484 | −0.457 | −0.353 | −0.033 | 0.024 |
| (−0.2, 0.167, 0.5) | −0.569 | −0.295 | 0.075 | −0.535 | −0.464 | −0.188 | −0.024 | 0.038 |
| (−0.4, 0.333, 0) | −0.585 | −0.486 | −0.267 | −0.462 | −0.419 | −0.326 | −0.032 | 0.033 |
| (−0.4, 0.333, 0.25) | −0.585 | −0.486 | −0.267 | −0.462 | −0.419 | −0.326 | −0.032 | 0.033 |
| (0.4, −0.333, 0.25) | −0.585 | −0.486 | −0.267 | −0.462 | −0.419 | −0.326 | −0.032 | 0.033 |
| (−0.4, 0.333, 0.5) | −0.585 | −0.486 | −0.267 | −0.462 | −0.419 | −0.326 | −0.032 | 0.033 |
| (0.1, 0.167, 0) | −0.401 | −0.064 | 0.336 | −0.515 | −0.345 | −0.166 | 0.039 | 0.114 |
| (0.1, 0.167, 0.25) | −0.401 | −0.064 | 0.336 | −0.515 | −0.345 | −0.166 | 0.039 | 0.114 |
| (−0.1, −0.167, 0.25) | −0.401 | −0.064 | 0.336 | −0.515 | −0.345 | −0.166 | 0.039 | 0.114 |
| (0.1, 0.167, 0.5) | −0.401 | −0.064 | 0.336 | −0.515 | −0.345 | −0.166 | 0.039 | 0.114 |
| (0, 0.167, 0) | −0.334 | 0.055 | 0.451 | −0.511 | −0.311 | −0.171 | 0.042 | 0.151 |
| (0, 0.167, 0.25) | −0.334 | 0.055 | 0.451 | −0.511 | −0.311 | −0.171 | 0.042 | 0.151 |
| (0, −0.167, 0.25) | −0.334 | 0.055 | 0.451 | −0.511 | −0.311 | −0.171 | 0.042 | 0.151 |
| (0, 0.167, 0.5) | −0.334 | 0.055 | 0.451 | −0.511 | −0.311 | −0.171 | 0.042 | 0.151 |
| (0.1, 0.5, 0) | −0.444 | 0.055 | 0.235 | −0.497 | −0.347 | −0.121 | 0.088 | 0.171 |
| (0.1, 0.5, 0.25) | −0.444 | 0.055 | 0.235 | −0.497 | −0.347 | −0.121 | 0.088 | 0.171 |
| (−0.1, 0.5, 0.25) | −0.444 | 0.055 | 0.235 | −0.497 | −0.347 | −0.121 | 0.088 | 0.171 |
| (0.1, 0.5, 0.5) | −0.444 | 0.055 | 0.235 | −0.497 | −0.347 | −0.121 | 0.088 | 0.171 |
| (0, 0.333, 0) | −0.346 | 0.105 | 0.391 | −0.513 | −0.317 | −0.145 | 0.122 | 0.155 |
| (0, 0.333, 0.25) | −0.346 | 0.105 | 0.391 | −0.513 | −0.317 | −0.145 | 0.122 | 0.155 |
| (0, −0.333, 0.25) | −0.346 | 0.105 | 0.391 | −0.513 | −0.317 | −0.145 | 0.122 | 0.155 |

For the density VASP printed:

```
       N       E                     dE             d eps       ncg     rms          rms(c)
DAV:   1     0.462261406786E+04    0.46226E+04   -0.16174E+05 19365   0.134E+03
DAV:   2     0.197575897940E+03   -0.44250E+04   -0.41537E+04 26355   0.647E+02
DAV:   3    -0.945179886302E+03   -0.11428E+04   -0.10984E+04 32070   0.434E+02
DAV:   4    -0.108385765883E+04   -0.13868E+03   -0.13464E+03 33150   0.172E+02
DAV:   5    -0.109780134716E+04   -0.13944E+02   -0.13510E+02 33105   0.560E+01
DAV:   6    -0.109999513190E+04   -0.21938E+01   -0.21192E+01 33660   0.185E+01    0.600E+01
DAV:   7    -0.931708367997E+03    0.16829E+03   -0.15889E+02 30990   0.734E+01    0.208E+01
DAV:   8    -0.935370625234E+03   -0.36623E+01   -0.28959E+01 31455   0.255E+01    0.182E+01
DAV:   9    -0.936449954755E+03   -0.10793E+01   -0.71819E+00 32880   0.153E+01    0.160E+01
DAV:  10    -0.935931498431E+03    0.51846E+00   -0.49904E+00 32565   0.142E+01    0.682E+00
DAV:  11    -0.936334712763E+03   -0.40321E+00   -0.15301E+00 31230   0.515E+00    0.431E+00
DAV:  12    -0.936460096047E+03   -0.12538E+00   -0.34579E-01 32535   0.441E+00    0.250E+00
DAV:  13    -0.936504879640E+03   -0.44784E-01   -0.19347E-01 32040   0.251E+00    0.121E+00
DAV:  14    -0.936525436560E+03   -0.20557E-01   -0.52970E-02 32835   0.131E+00    0.846E-01
DAV:  15    -0.936531760892E+03   -0.63243E-02   -0.24588E-02 33045   0.909E-01    0.540E-01
DAV:  16    -0.936534095349E+03   -0.23345E-02   -0.95222E-03 32445   0.530E-01    0.340E-01
DAV:  17    -0.936533309766E+03    0.78558E-03   -0.53622E-03 32220   0.518E-01    0.188E-01
DAV:  18    -0.936532412624E+03    0.89714E-03   -0.47939E-03 31050   0.288E-01    0.132E-01
DAV:  19    -0.936531281138E+03    0.11315E-02   -0.66918E-04 21390   0.222E-01    0.770E-02
DAV:  20    -0.936530447021E+03    0.83412E-03   -0.16636E-03 26700   0.210E-01    0.531E-02
DAV:  21    -0.936530205452E+03    0.24157E-03   -0.14265E-03 23025   0.142E-01    0.489E-02
DAV:  22    -0.936529822250E+03    0.38320E-03   -0.30240E-04 16470   0.150E-01    0.304E-02
DAV:  23    -0.936529613685E+03    0.20857E-03   -0.66546E-04 20355   0.142E-01    0.222E-02
DAV:  24    -0.936529606436E+03    0.72493E-05   -0.52159E-04 18435   0.972E-02    0.180E-02
DAV:  25    -0.936529583025E+03    0.23411E-04   -0.12481E-04 12510   0.877E-02    0.125E-02
DAV:  26    -0.936529570282E+03    0.12743E-04   -0.13155E-04 12510   0.704E-02    0.872E-03
DAV:  27    -0.936529572183E+03   -0.19004E-05   -0.73446E-05 11235   0.732E-02
   1 F= -.93652957E+03 E0= -.93650200E+03  d E =-.551515E-01  mag=    -5.3400
```

### The Fermi surface

Counting the electrons on the fine mesh at 300 K puts the Fermi level +2 meV from VASP's. The sheets are:

| Band | Share of the zone filled | States per eV and cell | Speed (10⁶ m/s) | Width (eV) |
| --- | --- | --- | --- | --- |
| 205↑ | 0.833 | 1.28 | 0.27 | 0.69 |
| 206↑ | 0.564 | 0.798 | 0.42 | 0.78 |
| 211↓ | 0.470 | 7.17 | 0.058 | 0.18 |
| 212↓ | 0.135 | 3.99 | 0.049 | 0.17 |

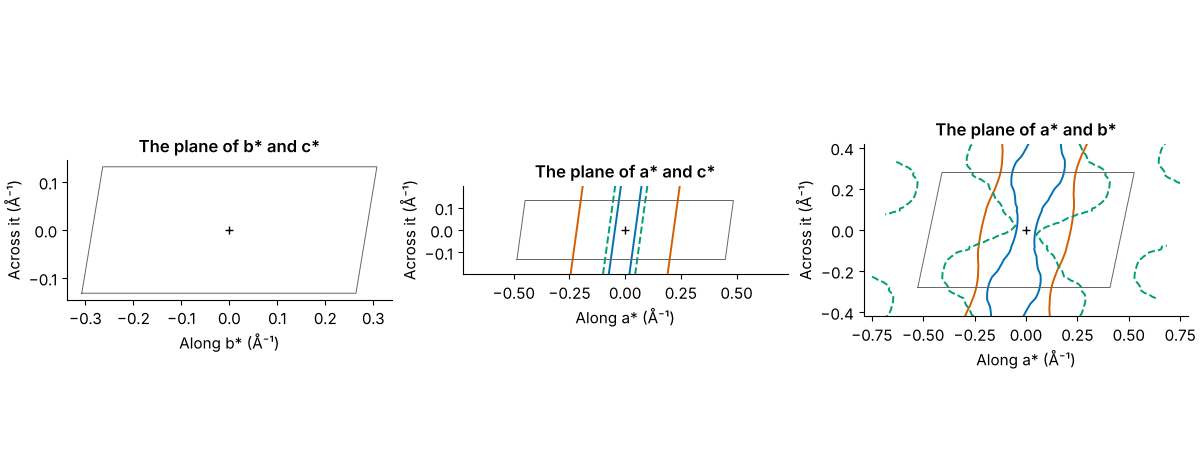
The Fermi surface of VXe2Se3N (S1), cut by three planes through Γ, which the cross marks. The grey outline is one cell of the reciprocal lattice, whose a*, b* and c* lie along the Cartesian directions (0.97, 0.18, 0.14), (0.00, 0.99, 0.17) and (0.00, 0.00, 1.00). No sheet crosses a plane that is empty. Colours tell the bands apart. Dashed lines are those of spin ↓, which ended as the majority.

### Conduction

With one time τ between collisions, σ/τ = e² ∑ vv (−∂f/∂E) over a unit volume. At 300 K, in 10¹⁹ S/(m s), it is:

```
    2.150    -0.005    -0.004
   -0.005     0.228     0.001
   -0.004     0.001     0.000
```

Each principal value gives a plasma energy ħ√(σ/τε₀). With one free path λ instead, σ/λ is the same sum with each term over its speed. In 10¹⁴ S/m² it is:

```
    0.777    -0.007    -0.002
   -0.007     0.239     0.001
   -0.002     0.001     0.000
```

4 bands cross the Fermi level, with 0.24 states per eV and atom and a root mean square speed of 0.14×10⁶ m/s. The unscreened plasma energies along the principal axes are under 0.01, 0.33 and 1.0 eV. The product of the resistivity and the free path is 300×10⁻¹⁶ Ω m², the inverse of the mean σ/λ, which is for grains side by side.

| T (K) | Fermi level (meV) | States per eV and atom | σ/τ (S/(m s)) | σ/τ on the coarser mesh | S (μV/K) | S on the coarser mesh |
| --- | --- | --- | --- | --- | --- | --- |
| 300 | +2 | 0.237 | 7.93×10¹⁸ | 7.61×10¹⁸ | −2.5 | −2.5 |
| 600 | −6 | 0.174 | 7.56×10¹⁸ | 7.23×10¹⁸ | +5.2 | +6.3 |
| 900 | −7 | 0.151 | 7.14×10¹⁸ | 6.84×10¹⁸ | +12.7 | +14.1 |

### Limits

With the bands that adjoin them, those at the Fermi level span at least 1.4 eV. A large cell folds its bands, so one band's width doesn't show that the electrons are localised. The crystal conducts over twenty times worse along (0.00, 0.00, 1.00) than across it, so band transport hardly applies that way. The open shells' filling and moments are those in which this run settled, from one start. A lower state could change these values by far more than their error bars. A mesh twice as coarse, on the same density, changes the mean σ/τ by 4%, and a Fourier series smooths the places where bands cross. Spin–orbit coupling is left out. The time between collisions wasn't calculated, since that needs the coupling to phonons, so no resistivity is predicted. One time for all carriers often gives a metal's Seebeck coefficient the wrong sign.
